# The vibrations of LiScAlPbBr9

The nominal charges in LiScAlPbBr9 are Li +1, Sc +3, Al +3, Pb +2 and Br -1. These are the harmonic vibrations of its low states, in a learned interatomic potential.

## S1, at 0.0 meV/atom

Harmonic phonons, in a supercell of 52 atoms: the mean frequency is 4.10 THz and the highest 12.99 THz.
This small supercell only interpolates most wave vectors, so imaginary modes in it are weak evidence of instability. They came out at q = (0, 0.5, 0.5), 0.58i THz; q = (0, 0.5, 0), 0.56i THz.
On the mesh, 0.2% of the modes came out below 0.3i THz. Imaginary modes count as real in what follows.
The zero-point energy is 25.5 meV/atom. The vibrational free energy is -54.0 meV/atom at 300 K and -423.6 at 900 K, with entropies of 5.26 and 8.48 k per atom.

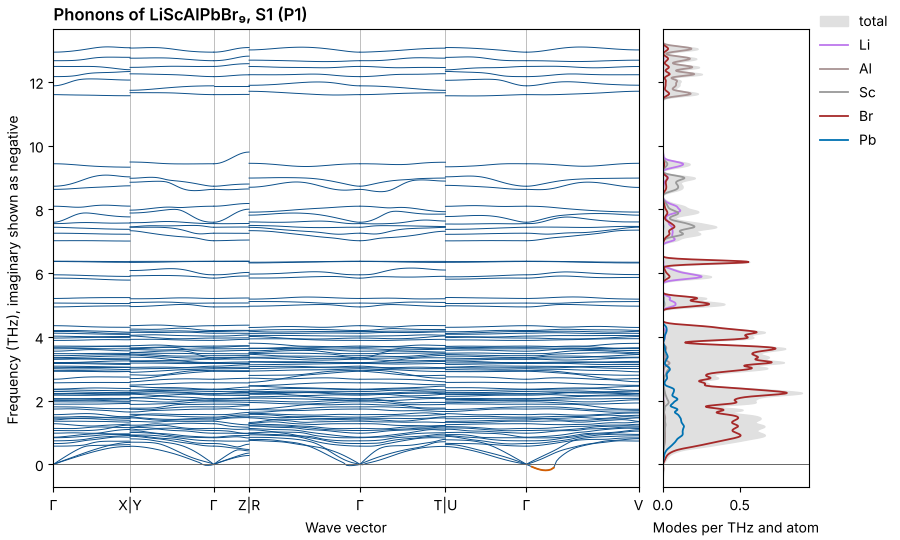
The phonon dispersion of S1, the lowest state, and its density of states by element, from finite displacements in a supercell of 832 atoms in the learned potential, with no splitting of longitudinal and transverse optical modes at Γ. A branch dips to 0.19i THz, but only where it is interpolated: at the wave vectors that the supercell holds, none is imaginary. The search's smaller supercell had given 0.58i THz at q = (0, 0.5, 0.5), which this one doesn't bear out. The top tenth of the frequency range, which ends near 13.1 THz, is 81% Al and 17% Br by kinetic energy, and the lowest 15% of the modes are 75% Br and 19% Pb.

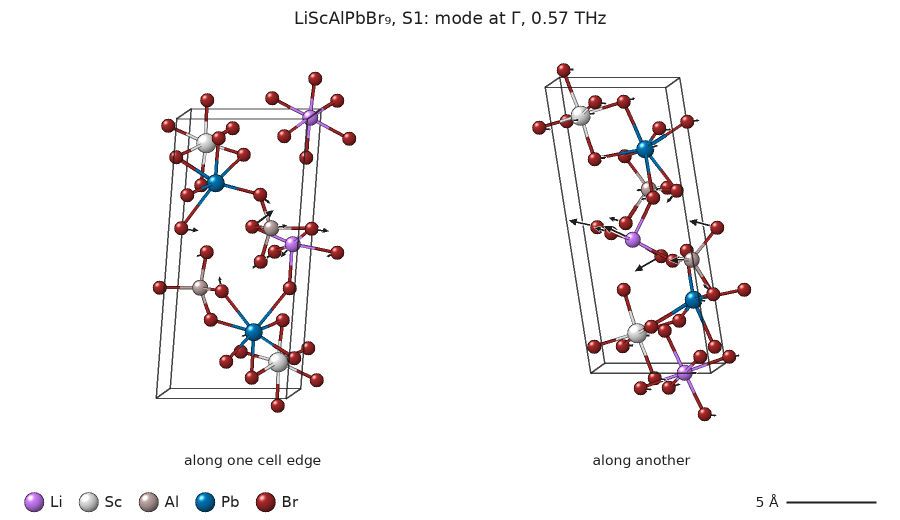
The lowest optical mode at Γ, in S1: 0.57 THz (19 cm⁻¹). By kinetic energy it is 86% Br. The arrows give the atoms' displacements, much enlarged and seen along two edges of the cell. Those under 15% of the largest are left out.

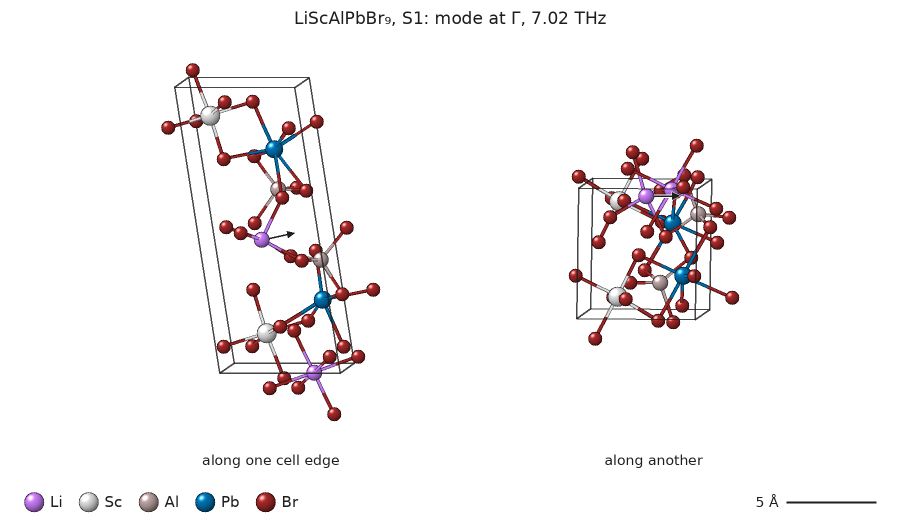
The mode at Γ in which Li carries most of the motion, in S1: 7.02 THz (234 cm⁻¹). By kinetic energy it is 87% Li. The arrows give the atoms' displacements, much enlarged and seen along two edges of the cell. Those under 15% of the largest are left out.

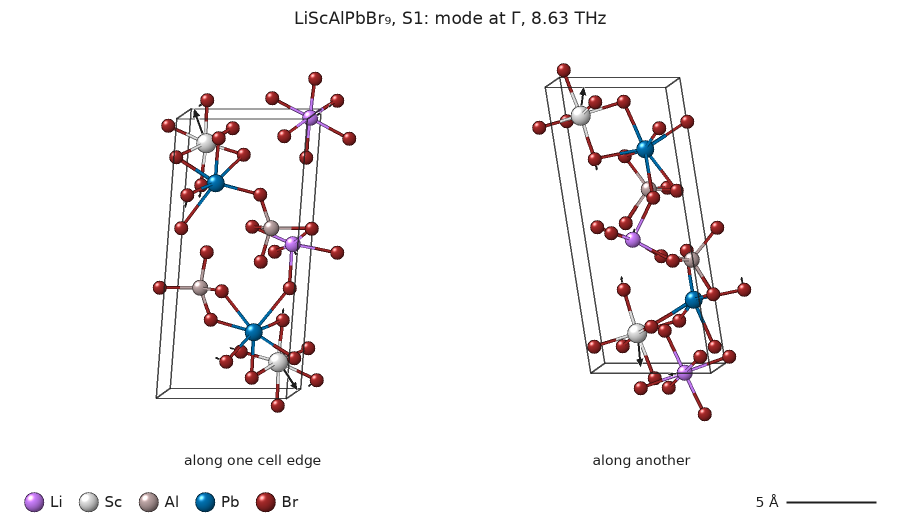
The mode at Γ in which Sc carries most of the motion, in S1: 8.63 THz (288 cm⁻¹). By kinetic energy it is 80% Sc and 19% Br. The arrows give the atoms' displacements, much enlarged and seen along two edges of the cell. Those under 15% of the largest are left out.

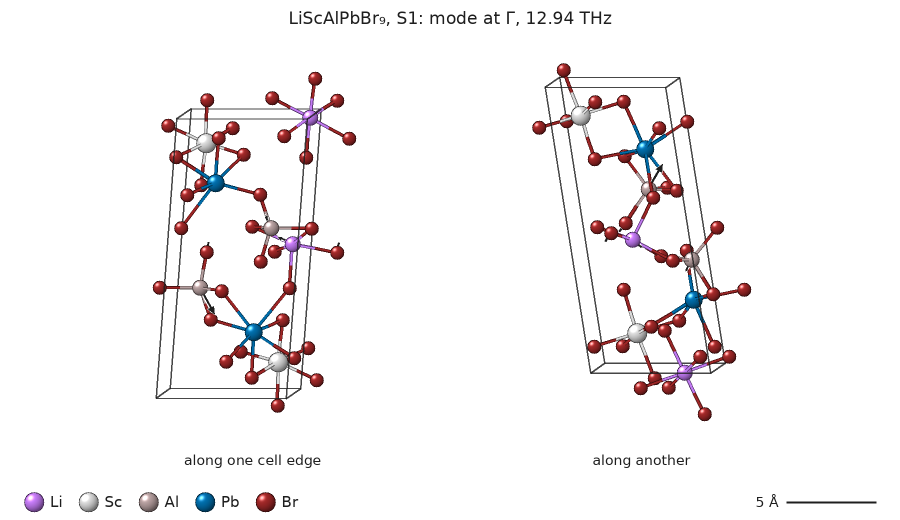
The highest mode at Γ, in S1: 12.94 THz (432 cm⁻¹). By kinetic energy it is 82% Al and 15% Br. The arrows give the atoms' displacements, much enlarged and seen along two edges of the cell. Those under 15% of the largest are left out.

## S5, at +2.9 meV/atom

Harmonic phonons, in a supercell of 52 atoms: the mean frequency is 4.09 THz and the highest 12.98 THz.
This small supercell only interpolates most wave vectors, so imaginary modes in it are weak evidence of instability. They came out at q = (0, 0.5, 0.5), 0.38i THz; q = (0, 0.5, 0), 0.35i THz.
On the mesh, 0.1% of the modes came out below 0.3i THz. Imaginary modes count as real in what follows.
The zero-point energy is 25.4 meV/atom. The vibrational free energy is -53.9 meV/atom at 300 K and -423.1 at 900 K, with entropies of 5.25 and 8.47 k per atom.

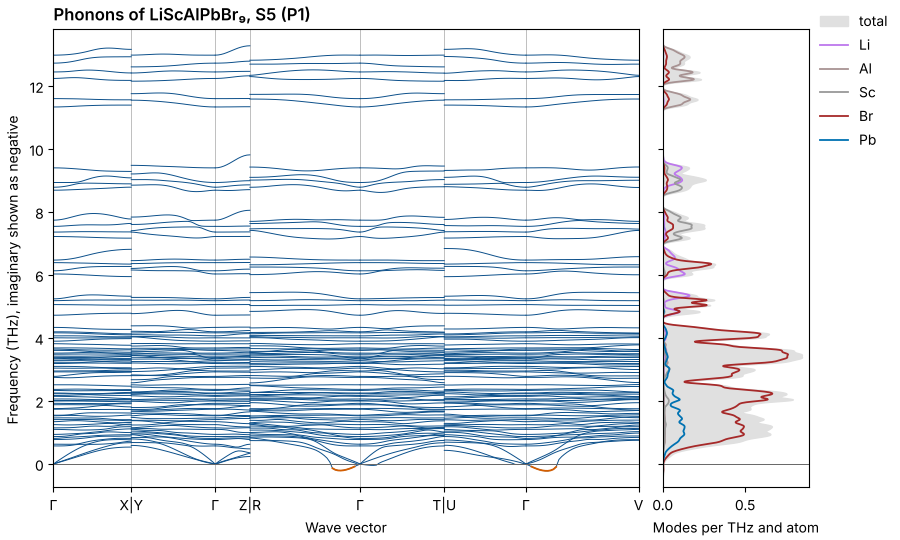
The phonon dispersion of S5, at +2.9 meV/atom, and its density of states by element, from finite displacements in a supercell of 832 atoms in the learned potential, with no splitting of longitudinal and transverse optical modes at Γ. A branch dips to 0.22i THz, but only where it is interpolated: at the wave vectors that the supercell holds, none is imaginary. The search's smaller supercell had given 0.38i THz at q = (0, 0.5, 0.5), which this one doesn't bear out. The top tenth of the frequency range, which ends near 13.3 THz, is 82% Al and 16% Br by kinetic energy, and the lowest 15% of the modes are 75% Br and 20% Pb.

## S9, at +4.3 meV/atom

Harmonic phonons, in a supercell of 52 atoms: the mean frequency is 4.02 THz and the highest 13.25 THz.
This small supercell only interpolates most wave vectors, so imaginary modes in it are weak evidence of instability. They came out at q = (0, 0.5, 0.5), 1.15i THz; q = (0, 0.5, 0), 1.14i THz; q = (0.5, 0, 0.5), 0.99i THz; q = (0.5, 0, 0), 0.94i THz.
On the mesh, 1.3% of the modes came out below 0.3i THz. Imaginary modes count as real in what follows.
The zero-point energy is 25.0 meV/atom. The vibrational free energy is -55.3 meV/atom at 300 K and -427.2 at 900 K, with entropies of 5.30 and 8.53 k per atom.

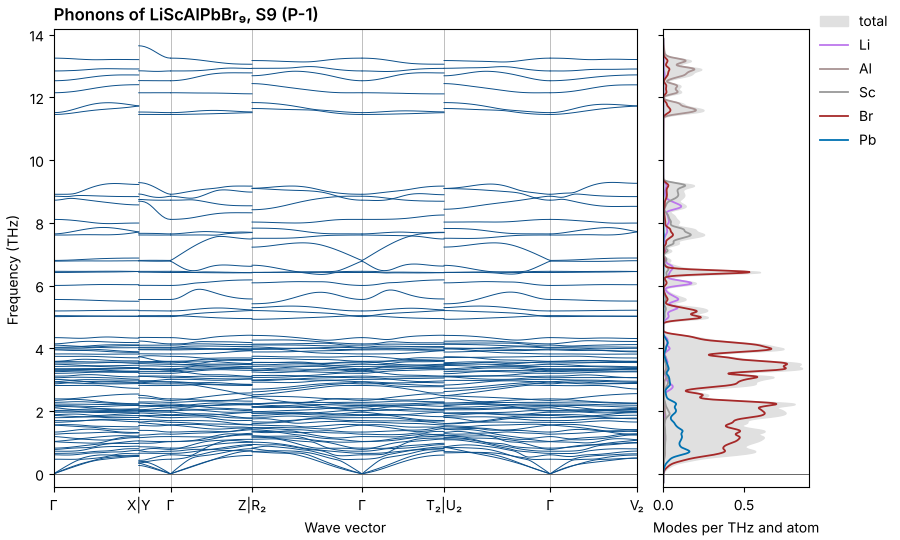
The phonon dispersion of S9, at +4.3 meV/atom, and its density of states by element, from finite displacements in a supercell of 832 atoms in the learned potential, with no splitting of longitudinal and transverse optical modes at Γ. No branch is imaginary. The search's smaller supercell had given 1.15i THz at q = (0, 0.5, 0.5), which this one doesn't bear out. The top tenth of the frequency range, which ends near 13.6 THz, is 80% Al and 17% Br by kinetic energy, and the lowest 15% of the modes are 73% Br and 22% Pb.
